# Growing a film: the amorphous limit and substrates: CoSn4S2N2O12, polymorph S6

The nominal charges in CoSn4S2N2O12 are Co +2, Sn +4, S +6, N -3 and O -2.

Five copies of S1, of 126 atoms each, were melted in the learned potential at 3200 K, which is superheated and no melting point, and held there for 8 ps. Each liquid was relaxed as it stood, and also cooled from 2400 to 640 K at 55 K/ps and then relaxed.

To melt it, the crystal was expanded and heated in steps. The slowest element's mean square displacement in each step, as the median of the five, and then in each held liquid over its second half:
```
1200 K  0.17 Å²
1600 K  0.44 Å²
2000 K  0.59 Å²
2500 K  1.70 Å²
3200 K  6.26 Å²
in the liquids: 19.7 13.4 17.1 19.7 15.8 Å²
```

Energies in meV/atom at 0 K. Strongest Bragg peak (S1 has 0.72; above 0.5 not counted as a glass). Share of the nominal anions bonded to another one.
```
melt  quench   E - E(S1)  V/V(S1)  Bragg peak  paired anions
   1  at once     +197.9     1.14        0.17           0.14
   2  at once     +192.1     1.22        0.18           0.14  not fully relaxed
   3  at once     +195.9     1.20        0.16           0.14
   4  at once     +198.9     1.20        0.12           0.14
   5  at once     +172.5     1.22        0.14           0.14
   1  cooled      +116.4     1.29        0.14           0.14
   2  cooled      +129.2     1.25        0.13           0.14
   3  cooled      +116.7     1.20        0.23           0.14
   4  cooled      +133.9     1.21        0.15           0.14
   5  cooled      +145.7     1.18        0.16           0.14
at once: 5 glasses, lowest +172.5, mean +191.5, standard deviation 10.9
cooled: 5 glasses, lowest +116.4, mean +128.4, standard deviation 12.4
```

The samples are small and were cooled in picoseconds, so a real amorphous film would lie lower, and the limit is an upper bound. The standard deviation is between melts, and leaves out the error of the potential. Only lattices were compared, with nothing calculated of the interface or of reactions at it. Matches in large cells often arise by chance.

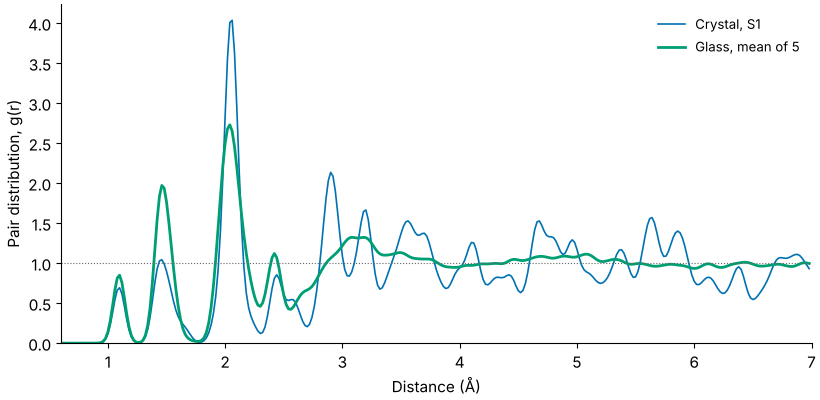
The pair distribution of all atoms in S1 and in the cooled glasses, broadened by 0.05 Å.

Each close polymorph's matches follow. Planes are indexed in the conventional cell on the first line, and a positive strain stretches the film.

```
S6: P1, a b c 4.677 6.416 19.920, angles 80.8 88.1 90.0, from DFT
substrate  face        film plane  cells, film:substrate  area (Å²)  film's strains (%)
CdTe       (1 1 0)     (0 0 1)                       1:1       30.1  +1.68 -1.37
MgF2       (1 1 0)     (0 0 1)                       2:3       59.1  +1.29 -2.82
Al2O3      (1 0 -1 0)  (0 0 1)                       2:1       61.6  +1.55 +1.02
substrates that match: 3 of 29
```

```
S33: P1, a b c 4.685 6.417 20.174, angles 87.5 89.1 90.0, from DFT
substrate  face        film plane  cells, film:substrate  area (Å²)  film's strains (%)
CdTe       (1 1 0)     (0 0 1)                       1:1       30.1  +1.66 -1.55
MgF2       (1 1 0)     (0 0 1)                       2:3       59.1  +1.27 -3.00
Al2O3      (1 0 -1 0)  (0 0 1)                       2:1       61.6  +1.37 +0.99
KBr        (0 0 1)     (0 1 2)                       1:5      106.8  -0.68 -2.01
TiO2       (0 0 1)     (0 1 2)                       1:5      105.0  -1.53 -2.85
substrates that match: 5 of 29
```

```
S40: P1, a b c 4.687 6.413 20.411, angles 97.5 91.8 90.0, from DFT
substrate  face        film plane  cells, film:substrate  area (Å²)  film's strains (%)
CdTe       (1 1 0)     (0 0 1)                       1:1       30.1  +1.72 -1.58
Al2O3      (1 0 -1 0)  (0 0 1)                       2:1       61.6  +1.34 +1.05
MgF2       (0 0 1)     (0 1 -2)                      1:5      105.6  +2.01 -2.42
KBr        (0 0 1)     (0 1 -2)                      1:5      106.8  +2.61 -1.84
TiO2       (0 0 1)     (0 1 -2)                      1:5      105.0  +1.73 -2.68
substrates that match: 5 of 29
```

```
S15: P1, a b c 4.684 6.416 20.113, angles 98.8 93.7 90.0, from DFT
substrate  face        film plane  cells, film:substrate  area (Å²)  film's strains (%)
CdTe       (1 1 0)     (0 0 1)                       1:1       30.1  +1.68 -1.52
MgF2       (1 1 0)     (0 0 1)                       2:3       59.1  +1.29 -2.96
Al2O3      (1 0 -1 0)  (0 0 1)                       2:1       61.6  +1.40 +1.02
substrates that match: 3 of 29
```

```
S16: P1, a b c 4.679 6.410 20.326, angles 98.7 90.7 90.0, from DFT
substrate  face        film plane  cells, film:substrate  area (Å²)  film's strains (%)
CdTe       (1 1 0)     (0 0 1)                       1:1       30.1  +1.76 -1.41
MgF2       (1 1 0)     (0 0 1)                       2:3       59.1  +1.37 -2.86
Al2O3      (1 0 -1 0)  (0 0 1)                       2:1       61.6  +1.52 +1.10
TiO2       (0 0 1)     (0 1 -2)                      1:5      105.0  +2.71 -2.10
Pt         (1 1 1)     (0 1 -2)                     1:16      106.9  +2.93 -0.52
substrates that match: 5 of 29
```

```
S1: P1, a b c 4.684 6.446 19.208, angles 99.6 92.1 90.3, from DFT
substrate  face        film plane  cells, film:substrate  area (Å²)  film's strains (%)
CdTe       (1 1 0)     (0 0 1)                       1:1       30.1  +1.22 -1.54
MgF2       (1 1 0)     (0 0 1)                       2:3       59.1  +0.83 -2.98
Al2O3      (1 0 -1 0)  (0 0 1)                       2:1       61.6  +1.46 +0.48
CaF2       (1 1 0)     (0 0 1)                       2:3       62.1  +2.86 +0.06
substrates that match: 4 of 29
```

```
S11: Cm, a b c 39.131 6.417 4.686, angles 90.0 91.7 90.0, from DFT
substrate  face        film plane  cells, film:substrate  area (Å²)  film's strains (%)
CdTe       (1 1 0)     (1 0 0)                       1:1       30.1  +1.66 -1.57
Al2O3      (1 0 -1 0)  (1 0 0)                       2:1       61.6  +1.35 +1.00
substrates that match: 2 of 29
```

```
S2: P1, a b c 4.676 6.451 19.452, angles 99.3 90.5 90.0, from DFT
substrate  face        film plane  cells, film:substrate  area (Å²)  film's strains (%)
CdTe       (1 1 0)     (0 0 1)                       1:1       30.1  +1.12 -1.35
MgF2       (1 1 0)     (0 0 1)                       2:3       59.1  +0.73 -2.80
Al2O3      (1 0 -1 0)  (0 0 1)                       2:1       61.6  +1.58 +0.46
CaF2       (1 1 0)     (0 0 1)                       2:3       62.1  +2.76 +0.25
Pt         (1 1 1)     (0 1 0)                      1:14       93.6  +2.96 -0.08
substrates that match: 5 of 29
```

```
S4: P1, a b c 4.687 6.444 18.936, angles 89.9 87.7 89.7, from DFT
substrate  face        film plane  cells, film:substrate  area (Å²)  film's strains (%)
CdTe       (1 1 0)     (0 0 1)                       1:1       30.1  +1.25 -1.59
Al2O3      (1 0 -1 0)  (0 0 1)                       2:1       61.6  +1.41 +0.50
CaF2       (1 1 0)     (0 0 1)                       2:3       62.1  +2.89 +0.00
KBr        (0 0 1)     (0 1 2)                       1:5      106.8  +1.74 -2.09
MgF2       (0 0 1)     (0 1 2)                       1:5      105.6  +1.14 -2.67
TiO2       (0 0 1)     (0 1 2)                       1:5      105.0  +0.87 -2.93
substrates that match: 6 of 29
```

```
S10: Cm, a b c 39.635 6.444 4.675, angles 90.0 94.0 90.0, from DFT
substrate  face        film plane  cells, film:substrate  area (Å²)  film's strains (%)
CdTe       (1 1 0)     (1 0 0)                       1:1       30.1  +1.24 -1.33
MgF2       (1 1 0)     (1 0 0)                       2:3       59.1  +0.85 -2.78
Al2O3      (1 0 -1 0)  (1 0 0)                       2:1       61.6  +1.59 +0.58
CaF2       (1 1 0)     (1 0 0)                       2:3       62.1  +2.88 +0.27
substrates that match: 4 of 29
```

```
S7: P1, a b c 4.678 6.440 20.028, angles 80.9 86.2 90.0, from DFT
substrate  face        film plane  cells, film:substrate  area (Å²)  film's strains (%)
CdTe       (1 1 0)     (0 0 1)                       1:1       30.1  +1.29 -1.40
MgF2       (1 1 0)     (0 0 1)                       2:3       59.1  +0.90 -2.85
Al2O3      (1 0 -1 0)  (0 0 1)                       2:1       61.6  +1.53 +0.63
CaF2       (1 1 0)     (0 0 1)                       2:3       62.1  +2.94 +0.20
substrates that match: 4 of 29
```

```
S5: P1, a b c 4.692 6.455 19.086, angles 99.0 91.9 90.3, from DFT
substrate  face        film plane  cells, film:substrate  area (Å²)  film's strains (%)
CdTe       (1 1 0)     (0 0 1)                       1:1       30.1  +1.09 -1.71
Al2O3      (1 0 -1 0)  (0 0 1)                       2:1       61.6  +1.30 +0.33
CaF2       (1 1 0)     (0 0 1)                       2:3       62.1  +2.73 -0.12
substrates that match: 3 of 29
```

Those substrates' conventional cells, in Å, as relaxed in r²SCAN+rVV10:
```
CdTe     F-43m     6.523 6.523 6.523
MgF2     P4_2/mnm  4.595 4.595 3.030
Al2O3    R-3c      4.750 4.750 12.962
KBr      Fm-3m     6.537 6.537 6.537
TiO2     P4_2/mnm  4.583 4.583 2.951
Pt       Fm-3m     3.929 3.929 3.929
CaF2     Fm-3m     5.413 5.413 5.413
```
